# X-ray absorption at the K edges: BaZn3Au5, polymorph S248 (part 2 of 2)

Calculated with VASP (r²SCAN).

BaZn3Au5 is treated as an alloy, with no charges.

## BaZn2Au5, a competing phase

In the strongest row the mean of xx, yy and zz is 0.488, so before any further broadening σ = 9537.2 eV × (0.488/4e+06) × 1292 Å³/(ħc = 1973.3 eV Å) = 0.0762 Mb, as 1 Å² is 100 Mb. The table's scale differs from the bands' by a constant, and on theirs that row is at 12.21 eV.

With the PAW file's arbitrary constant, the hole changes the energy by (-2502.986) − (-2408.368) = -94.618 eV, and the lowest empty level is at 6.212 eV, with the Fermi level at 6.162. So on the scale with that constant, which isn't the photon's energy, the transitions begin at -94.568 eV. This site stands for Zn2.

The K edge of Ba1 gave nothing, since the electrons didn't settle.

## BaZn2Au3, a competing phase

Within 0.02 Å its space group is Cmcm, and its cell of 12 atoms has these vectors in Å, which fix x, y and z: a₁ = (0.0000, 0.0000, 5.4864); a₂ = (5.4653, -4.2637, 0.0000); a₃ = (5.4653, 4.2637, 0.0000). Each atom's number in VASP's tables for this cell (a supercell has its own), its site and its fractional coordinates are:

```
  1 Zn1   0.50000 0.70260 0.70260
  2 Zn1   0.50000 0.29740 0.29740
  3 Zn1   0.00000 0.70260 0.70260
  4 Zn1   0.00000 0.29740 0.29740
  5 Ba1   0.75000 0.17607 0.82393
  6 Ba1   0.25000 0.82393 0.17607
  7 Au1   0.75000 0.59127 0.02510
  8 Au1   0.75000 0.97490 0.40873
  9 Au2   0.75000 0.56966 0.43034
 10 Au2   0.25000 0.43034 0.56966
 11 Au1   0.25000 0.02509 0.59127
 12 Au1   0.25000 0.40873 0.97491
```

| Site | Atoms in the cell | Neighbours (within 1.2 times either atom's nearest, as they are or scaled by covalent radii, with no atom but hydrogen between; a cation among anions lists only those) |
| --- | --- | --- |
| Zn1 | 4 | 6 Au at 2.58–2.78 Å; 2 Zn at 2.74 Å; 4 Ba at 3.80–3.83 Å |
| Ba1 | 2 | 9 Au at 3.36–3.50 Å; 8 Zn at 3.80–3.83 Å; 2 Au at 3.95 Å; 2 Ba at 4.07 Å |
| Au1 | 4 | 4 Zn at 2.58–2.78 Å; 3 Au at 2.78–3.08 Å; 3 Ba at 3.47–3.49 Å; 1 Ba at 3.95 Å |
| Au2 | 2 | 4 Zn at 2.67 Å; 4 Au at 2.78–2.99 Å; 3 Ba at 3.36–3.50 Å |

Its holes are made in a supercell of 36 atoms, in which a hole's images lie at least 8.8 Å away. It has no gap, so the electron stays in the cell, at the Fermi level.

A hole in Zn1's 1s shell, on a 4×4×3 mesh. The settings with the hole are below, and then the last cycles without it and with it.

```
ENCUT = 450
LREAL = Auto
NBANDS = 218
ISMEAR = 0
SIGMA = 0.1
METAGGA = R2SCAN
ICORELEVEL = 2
CLNT = 1
CLN = 1
CLL = 0
CLZ = 1
NELECT = 403.0

       N       E                     dE             d eps       ncg     rms          rms(c)
DAV:   7    -0.119645176496E+04    0.11057E-04   -0.41881E-04 11040   0.182E-01    0.385E-02
DAV:   8    -0.119645174242E+04    0.22543E-04   -0.10599E-04  5260   0.719E-02
   1 F= -.11964517E+04 E0= -.11964234E+04  d E =-.566635E-01
the core state eigenenergies are
   1-  1s  -9580.4581  2s  -1170.6145  2p  -1017.5341  3s   -129.1752  3p    -82.5555

       N       E                     dE             d eps       ncg     rms          rms(c)
DAV:  11    -0.129095600508E+04   -0.24760E-04   -0.41547E-04  7770   0.104E-01    0.420E-02
DAV:  12    -0.129095598849E+04    0.16594E-04   -0.76677E-05  4970   0.512E-02
   1 F= -.12909560E+04 E0= -.12909174E+04  d E =-.770869E-01
```

The transitions use 660 bands on a 5×5×4 mesh, and are amplified 4e+06 times. These are VASP's rows round the strongest, with the energy in eV on its own scale and ε₂ along xx, yy and zz, cut of the off-diagonal columns, which aren't used:

```
   9536.857617825164      0.825605609055      0.458850676293      0.597217719064
   9536.881996789936      0.918817085315      0.418508182692      0.568178920862
   9536.906375754708      0.975750268091      0.434160061913      0.581272415695
   9536.930754719480      0.967242860209      0.511540716067      0.601789433339
   9536.955133684254      0.919925822480      0.623998492103      0.631312330432
   9536.979512649026      0.897578210520      0.709300209145      0.708352632028
   9537.003891613798      0.876991595761      0.711645982166      0.824215121227
   9537.028270578572      0.785342016802      0.653373269004      0.891322155114
   9537.052649543344      0.662754445308      0.625960676620      0.834259892396
   9537.077028508116      0.609941243245      0.676552068359      0.692781767579
   9537.101407472888      0.631918408116      0.730694695370      0.554847131529
   9537.125786437662      0.669119306787      0.700779949638      0.471226283168
   9537.150165402434      0.684109325739      0.603504517490      0.445213642816
```

In the strongest row the mean of xx, yy and zz is 0.804, so before any further broadening σ = 9537.0 eV × (0.804/4e+06) × 767 Å³/(ħc = 1973.3 eV Å) = 0.0745 Mb, as 1 Å² is 100 Mb. The table's scale differs from the bands' by a constant, and on theirs that row is at 12.06 eV.

With the PAW file's arbitrary constant, the hole changes the energy by (-1290.917) − (-1196.423) = -94.494 eV, and the lowest empty level is at 5.586 eV, with the Fermi level at 5.602. So on the scale with that constant, which isn't the photon's energy, the transitions begin at -94.509 eV. This site stands for Zn1.

A hole in Ba1's 1s shell, on a 4×4×3 mesh. The settings with the hole are below, and then the last cycles without it and with it.

```
ENCUT = 450
LREAL = Auto
NBANDS = 218
ISMEAR = 0
SIGMA = 0.1
METAGGA = R2SCAN
ICORELEVEL = 2
CLNT = 2
CLN = 1
CLL = 0
CLZ = 1
NELECT = 403.0

       N       E                     dE             d eps       ncg     rms          rms(c)
DAV:   7    -0.119785047413E+04   -0.39181E-04   -0.95162E-04  9830   0.222E-01    0.576E-02
DAV:   8    -0.119785044010E+04    0.34031E-04   -0.28794E-04  7410   0.107E-01
   1 F= -.11978504E+04 E0= -.11978221E+04  d E =-.566707E-01
the core state eigenenergies are
  13-  1s -37375.7581  2s  -5928.1585  2p  -5321.6116  3s  -1255.4057  3p  -1059.7884
       3d   -776.0562  4s   -243.5170  4p   -179.8080  4d    -86.7775

       N       E                     dE             d eps       ncg     rms          rms(c)
DAV:  64    -0.621284652956E+03    0.81301E-04   -0.24138E-05  3920   0.101E-02    0.301E-01
DAV:  65    -0.621284619096E+03    0.33860E-04   -0.18453E-05  4130   0.110E-02
   1 F= -.62128462E+03 E0= -.62123683E+03  d E =-.955835E-01
```

The transitions use 660 bands on a 5×5×4 mesh, and are amplified 5e+07 times. These are VASP's rows round the strongest, with the energy in eV on its own scale and ε₂ along xx, yy and zz, cut of the off-diagonal columns, which aren't used:

```
  37265.986960426984      0.355087139562      0.235257065296      0.236285252437
  37266.011778885622      0.450232229821      0.270801401571      0.260346832925
  37266.036597344260      0.476627010523      0.263370257365      0.273789999258
  37266.061415802906      0.465097699743      0.239322688391      0.277676322258
  37266.086234261544      0.487948269937      0.238462230535      0.293197142211
  37266.111052720182      0.540480737989      0.267875120491      0.319964147006
  37266.135871178820      0.560745432060      0.295807172071      0.344081542752
  37266.160689637458      0.529689577960      0.299999117815      0.370563612352
  37266.185508096103      0.494494652302      0.289282242387      0.404721982819
  37266.210326554741      0.497254586053      0.274974247966      0.424095736359
  37266.235145013379      0.499297150178      0.257933375432      0.409792068659
  37266.259963472017      0.437154667621      0.239240786542      0.384974986367
  37266.284781930655      0.331033796922      0.217071489135      0.375578154935
```

In the strongest row the mean of xx, yy and zz is 0.4, so before any further broadening σ = 37266.1 eV × (0.4/5e+07) × 767 Å³/(ħc = 1973.3 eV Å) = 0.0116 Mb, as 1 Å² is 100 Mb. The table's scale differs from the bands' by a constant, and on theirs that row is at 17.54 eV.

With the PAW file's arbitrary constant, the hole changes the energy by (-621.237) − (-1197.822) = 576.585 eV, and the lowest empty level is at 5.611 eV, with the Fermi level at 5.619. So on the scale with that constant, which isn't the photon's energy, the transitions begin at 576.577 eV. This site stands for Ba1.

## ZnAu, a competing phase

Within 0.02 Å its space group is P213, and its cell of 8 atoms has these vectors in Å, which fix x, y and z: a₁ = (5.0044, 0.0000, 0.0000); a₂ = (0.0000, 5.0044, 0.0000); a₃ = (0.0000, 0.0000, 5.0044). Each atom's number in VASP's tables for this cell (a supercell has its own), its site and its fractional coordinates are:

```
  1 Zn1   0.65381 0.84619 0.15381
  2 Zn1   0.84619 0.15381 0.65381
  3 Zn1   0.15381 0.65381 0.84619
  4 Zn1   0.34619 0.34619 0.34619
  5 Au1   0.34753 0.15247 0.84753
  6 Au1   0.15247 0.84753 0.34753
  7 Au1   0.84753 0.34753 0.15247
  8 Au1   0.65247 0.65247 0.65247
```

| Site | Atoms in the cell | Neighbours (within 1.2 times either atom's nearest, as they are or scaled by covalent radii, with no atom but hydrogen between; a cation among anions lists only those) |
| --- | --- | --- |
| Zn1 | 4 | 7 Au at 2.65–2.69 Å; 6 Zn at 3.09 Å |
| Au1 | 4 | 7 Zn at 2.65–2.69 Å; 6 Au at 3.09 Å |

Its holes are made in a supercell of 32 atoms, in which a hole's images lie at least 8.7 Å away. It has no gap, so the electron stays in the cell, at the Fermi level.

A hole in Zn1's 1s shell, on a 5×5×5 mesh. The settings with the hole are below, and then the last cycles without it and with it.

```
ENCUT = 450
LREAL = Auto
NBANDS = 199
ISMEAR = 0
SIGMA = 0.1
METAGGA = R2SCAN
ICORELEVEL = 2
CLNT = 1
CLN = 1
CLL = 0
CLZ = 1
NELECT = 369.0

       N       E                     dE             d eps       ncg     rms          rms(c)
DAV:   8    -0.959320097547E+03    0.42695E-04   -0.47542E-05  5039   0.446E-02    0.116E-02
DAV:   9    -0.959320073130E+03    0.24417E-04   -0.20268E-05  5035   0.489E-02
   1 F= -.95932007E+03 E0= -.95930453E+03  d E =-.310817E-01
the core state eigenenergies are
   1-  1s  -9579.1386  2s  -1169.2758  2p  -1016.1954  3s   -127.9079  3p    -81.2923

       N       E                     dE             d eps       ncg     rms          rms(c)
DAV:  10    -0.105372779127E+04   -0.24867E-04   -0.61657E-04 10167   0.146E-01    0.712E-02
DAV:  11    -0.105372777856E+04    0.12713E-04   -0.17045E-04  8045   0.181E-01
   1 F= -.10537278E+04 E0= -.10537055E+04  d E =-.445150E-01
```

The transitions use 480 bands on a 5×5×5 mesh, and are amplified 4e+06 times. These are VASP's rows round the strongest, with the energy in eV on its own scale and ε₂ along xx, yy and zz, cut of the off-diagonal columns, which aren't used:

```
   9540.497187812143      0.920397944409      0.920397944409      0.920397944409
   9540.521259602207      0.984820158682      0.984820158682      0.984820158682
   9540.545331392272      0.947292558645      0.947292558645      0.947292558645
   9540.569403182335      1.013141811714      1.013141811714      1.013141811714
   9540.593474972398      1.351569950897      1.351569950897      1.351569950897
   9540.617546762463      1.766098581266      1.766098581266      1.766098581266
   9540.641618552527      1.870860004253      1.870860004253      1.870860004253
   9540.665690342590      1.582457241362      1.582457241362      1.582457241362
   9540.689762132655      1.145008084785      1.145008084785      1.145008084785
   9540.713833922719      0.806089485050      0.806089485050      0.806089485050
   9540.737905712784      0.656726157371      0.656726157371      0.656726157371
   9540.761977502847      0.633529829132      0.633529829132      0.633529829132
   9540.786049292910      0.612614088322      0.612614088322      0.612614088322
```

In the strongest row the mean of xx, yy and zz is 1.87, so before any further broadening σ = 9540.6 eV × (1.87/4e+06) × 501 Å³/(ħc = 1973.3 eV Å) = 0.113 Mb, as 1 Å² is 100 Mb. The table's scale differs from the bands' by a constant, and on theirs that row is at 15.70 eV.

With the PAW file's arbitrary constant, the hole changes the energy by (-1053.706) − (-959.305) = -94.401 eV, and the lowest empty level is at 6.934 eV, with the Fermi level at 6.931. So on the scale with that constant, which isn't the photon's energy, the transitions begin at -94.398 eV. This site stands for Zn1.

## The spectra

Each is the mean over directions and sites, broadened by a Gaussian of 0.7 eV and a Lorentzian of 0.4 eV. Energies are counted from where the reference's curve first reaches half its greatest height. Two crystals' maxima need not be the same features. So the reference's whole curve is moved, in steps of 0.01 eV up to 4 either way, and scaled, until it fits the other best by least squares, leaving out the last 4 eV. The misfit is the root mean square of what is left, as a share of the curve's own, and the shift is given only where that is under 15%. Transitions are kept up to 20 eV above the lowest empty level, or until bands run out, so an edge with weak low states ends soon after its main peak. A charged cell's images would raise a tightly bound final state by their energy and lower a free one by as much, so they aren't corrected for. The error bar is the largest of the difference between two crystals' image energies, the fit's own uncertainty, taken as half the range of shifts whose misfit is within a tenth of the best, and the spectra's step of 0.05 eV. Au's edge in BaZn3Au5 wasn't calculated. Ba's edge in BaZn2Au5 has no result. In S248 these sites' edges stand in for their element's other sites: Zn2 and Zn4 (of 6 sites).

### Zn

The curves' zero, the half height of BaZn2Au5's, lies at -89.91 eV on the scale with the file's constant. The cross-sections are in Mb per atom.

| Energy (eV) | BaZn3Au5 (S248) | BaZn2Au5 | BaZn2Au3 | ZnAu |
| --- | --- | --- | --- | --- |
| -7.65 | 0.000238 | 0.000232 | 0.000231 | 0.000153 |
| -7.40 | 0.000281 | 0.000275 | 0.000272 | 0.000189 |
| -7.15 | 0.000333 | 0.000327 | 0.000325 | 0.000228 |
| -6.90 | 0.0004 | 0.000395 | 0.000392 | 0.000274 |
| -6.65 | 0.000486 | 0.000486 | 0.00048 | 0.000339 |
| -6.40 | 0.000601 | 0.000607 | 0.0006 | 0.000418 |
| -6.15 | 0.000763 | 0.000778 | 0.000771 | 0.000518 |
| -5.90 | 0.00101 | 0.00104 | 0.00104 | 0.000666 |
| -5.65 | 0.00143 | 0.00151 | 0.00151 | 0.00089 |
| -5.40 | 0.00227 | 0.00248 | 0.00248 | 0.00129 |
| -5.15 | 0.00409 | 0.0046 | 0.00462 | 0.00211 |
| -4.90 | 0.0076 | 0.00859 | 0.00874 | 0.00363 |
| -4.65 | 0.0127 | 0.014 | 0.0145 | 0.00579 |
| -4.40 | 0.0177 | 0.0188 | 0.0199 | 0.00816 |
| -4.15 | 0.0207 | 0.0214 | 0.0227 | 0.0109 |
| -3.90 | 0.0214 | 0.0218 | 0.0226 | 0.0143 |
| -3.65 | 0.0206 | 0.0208 | 0.0202 | 0.0169 |
| -3.40 | 0.0194 | 0.0188 | 0.0168 | 0.0173 |
| -3.15 | 0.0184 | 0.0167 | 0.0136 | 0.0166 |
| -2.90 | 0.0178 | 0.0147 | 0.0114 | 0.016 |
| -2.65 | 0.0175 | 0.0131 | 0.0105 | 0.0159 |
| -2.40 | 0.0174 | 0.0119 | 0.0107 | 0.0162 |
| -2.15 | 0.017 | 0.0114 | 0.0115 | 0.0175 |
| -1.90 | 0.0166 | 0.012 | 0.0125 | 0.0199 |
| -1.65 | 0.0165 | 0.0135 | 0.0135 | 0.0227 |
| -1.40 | 0.017 | 0.0154 | 0.0145 | 0.0251 |
| -1.15 | 0.0182 | 0.0176 | 0.0156 | 0.0276 |
| -0.90 | 0.0195 | 0.0195 | 0.0168 | 0.0304 |
| -0.65 | 0.0209 | 0.021 | 0.0182 | 0.0325 |
| -0.40 | 0.0228 | 0.0224 | 0.0201 | 0.0339 |
| -0.15 | 0.0252 | 0.0243 | 0.0228 | 0.0356 |
| +0.10 | 0.0278 | 0.0268 | 0.0265 | 0.0375 |
| +0.35 | 0.0305 | 0.0301 | 0.0308 | 0.039 |
| +0.60 | 0.0329 | 0.0343 | 0.0354 | 0.04 |
| +0.85 | 0.0351 | 0.0389 | 0.0398 | 0.0406 |
| +1.10 | 0.0372 | 0.0428 | 0.0436 | 0.0408 |
| +1.35 | 0.0393 | 0.0451 | 0.0465 | 0.0415 |
| +1.60 | 0.0416 | 0.0456 | 0.049 | 0.0424 |
| +1.85 | 0.0436 | 0.0452 | 0.0508 | 0.042 |
| +2.10 | 0.045 | 0.0447 | 0.0513 | 0.0402 |
| +2.35 | 0.0453 | 0.0449 | 0.0512 | 0.0394 |
| +2.60 | 0.0449 | 0.0459 | 0.0512 | 0.0398 |
| +2.85 | 0.0441 | 0.0473 | 0.0513 | 0.0405 |
| +3.10 | 0.0432 | 0.049 | 0.0512 | 0.0408 |
| +3.35 | 0.0422 | 0.0504 | 0.0501 | 0.0411 |
| +3.60 | 0.0416 | 0.0508 | 0.0475 | 0.0413 |
| +3.85 | 0.0409 | 0.0501 | 0.0446 | 0.0426 |
| +4.10 | 0.0399 | 0.0488 | 0.0422 | 0.046 |
| +4.35 | 0.0389 | 0.0474 | 0.0404 | 0.0494 |
| +4.60 | 0.0386 | 0.0463 | 0.0391 | 0.0513 |
| +4.85 | 0.0389 | 0.045 | 0.0387 | 0.0514 |
| +5.10 | 0.0393 | 0.0432 | 0.0387 | 0.0495 |
| +5.35 | 0.039 | 0.0412 | 0.0382 | 0.0463 |
| +5.60 | 0.0381 | 0.0393 | 0.0373 | 0.0434 |
| +5.85 | 0.0371 | 0.0381 | 0.0368 | 0.0422 |
| +6.10 | 0.0365 | 0.0377 | 0.0364 | 0.043 |
| +6.35 | 0.0364 | 0.0375 | 0.036 | 0.0447 |
| +6.60 | 0.0369 | 0.0373 | 0.0359 | 0.0452 |
| +6.85 | 0.0372 | 0.0371 | 0.0361 | 0.0439 |
| +7.10 | 0.0371 | 0.0367 | 0.0361 | 0.041 |
| +7.35 | 0.0365 | 0.0358 | 0.0357 | 0.0371 |
| +7.60 | 0.0357 | 0.0345 | 0.0352 | 0.0332 |
| +7.85 | 0.035 | 0.0333 | 0.0349 | 0.0308 |
| +8.10 | 0.0345 | 0.0323 | 0.0344 | 0.0306 |
| +8.35 | 0.0339 | 0.0314 | 0.0331 | 0.0317 |
| +8.60 | 0.0336 | 0.0306 | 0.0313 | 0.0324 |
| +8.85 | 0.0335 | 0.03 | 0.0297 | 0.0316 |
| +9.10 | 0.0335 | 0.0293 | 0.0283 | 0.0298 |
| +9.35 | 0.0333 | 0.0287 | 0.0272 | 0.0274 |
| +9.60 | 0.0332 | 0.028 | 0.0269 | 0.0253 |
| +9.85 | 0.0335 | 0.0274 | 0.0273 | 0.0245 |
| +10.10 | 0.0338 | 0.0269 | 0.0278 | 0.0246 |
| +10.35 | 0.0339 | 0.0268 | 0.0281 | 0.0247 |
| +10.60 | 0.0339 | 0.0271 | 0.0286 | 0.0245 |
| +10.85 | 0.0337 | 0.0277 | 0.03 | 0.0242 |
| +11.10 | 0.0332 | 0.0287 | 0.0314 | 0.0241 |
| +11.35 | 0.0323 | 0.03 | 0.0317 | 0.0245 |
| +11.60 | 0.0314 | 0.0309 | 0.0314 | 0.0246 |
| +11.85 | 0.0306 | 0.0312 | 0.0315 | 0.0246 |
| +12.10 | 0.0301 | 0.0309 | 0.0316 | 0.0249 |
| +12.35 | 0.03 | 0.0307 | 0.0311 | 0.0252 |
| +12.60 | 0.03 | 0.0308 | 0.0302 | 0.0254 |
| +12.85 | 0.0302 | 0.0311 | 0.0295 | 0.0257 |
| +13.10 | 0.0303 | 0.0314 | 0.0291 | 0.026 |
| +13.35 | 0.0302 | 0.0313 | 0.0291 | 0.0262 |
| +13.60 | 0.0298 | 0.031 | 0.0291 | 0.0259 |
| +13.85 | 0.0294 | 0.0305 | 0.0293 | 0.0254 |
| +14.10 | 0.0287 | 0.0297 | 0.0294 | 0.0252 |
| +14.35 |  |  |  | 0.025 |

### Ba

The curves' zero, the half height of BaZn2Au3's, lies at 584.08 eV on the scale with the file's constant. The cross-sections are in Mb per atom.

| Energy (eV) | BaZn3Au5 (S248) | BaZn2Au3 |
| --- | --- | --- |
| -10.65 | 0.0000211 | 0.000028 |
| -10.40 | 0.0000249 | 0.0000327 |
| -10.15 | 0.0000298 | 0.0000388 |
| -9.90 | 0.0000361 | 0.0000467 |
| -9.65 | 0.0000442 | 0.0000569 |
| -9.40 | 0.0000551 | 0.0000701 |
| -9.15 | 0.0000705 | 0.0000881 |
| -8.90 | 0.0000941 | 0.000114 |
| -8.65 | 0.000135 | 0.000156 |
| -8.40 | 0.00022 | 0.000232 |
| -8.15 | 0.000401 | 0.000396 |
| -7.90 | 0.000732 | 0.000739 |
| -7.65 | 0.00117 | 0.00133 |
| -7.40 | 0.00157 | 0.00207 |
| -7.15 | 0.0018 | 0.00271 |
| -6.90 | 0.00188 | 0.00304 |
| -6.65 | 0.00184 | 0.003 |
| -6.40 | 0.00174 | 0.00272 |
| -6.15 | 0.00163 | 0.00234 |
| -5.90 | 0.00151 | 0.00198 |
| -5.65 | 0.00141 | 0.00174 |
| -5.40 | 0.00137 | 0.00159 |
| -5.15 | 0.00138 | 0.00152 |
| -4.90 | 0.00144 | 0.00154 |
| -4.65 | 0.00154 | 0.0017 |
| -4.40 | 0.00171 | 0.00195 |
| -4.15 | 0.0019 | 0.00225 |
| -3.90 | 0.00208 | 0.0025 |
| -3.65 | 0.00223 | 0.00261 |
| -3.40 | 0.00233 | 0.00258 |
| -3.15 | 0.00238 | 0.00248 |
| -2.90 | 0.00239 | 0.00241 |
| -2.65 | 0.00238 | 0.00241 |
| -2.40 | 0.00242 | 0.00246 |
| -2.15 | 0.00253 | 0.00251 |
| -1.90 | 0.00271 | 0.00253 |
| -1.65 | 0.00295 | 0.00258 |
| -1.40 | 0.00319 | 0.00269 |
| -1.15 | 0.00343 | 0.00292 |
| -0.90 | 0.00367 | 0.00319 |
| -0.65 | 0.00392 | 0.00344 |
| -0.40 | 0.0042 | 0.00369 |
| -0.15 | 0.00449 | 0.00394 |
| +0.10 | 0.00475 | 0.00416 |
| +0.35 | 0.00501 | 0.00434 |
| +0.60 | 0.00533 | 0.0045 |
| +0.85 | 0.00572 | 0.00472 |
| +1.10 | 0.00607 | 0.00501 |
| +1.35 | 0.0063 | 0.00531 |
| +1.60 | 0.00643 | 0.00558 |
| +1.85 | 0.00654 | 0.00585 |
| +2.10 | 0.00661 | 0.00619 |
| +2.35 | 0.00665 | 0.00652 |
| +2.60 | 0.00669 | 0.00678 |
| +2.85 | 0.00677 | 0.00701 |
| +3.10 | 0.00687 | 0.00725 |
| +3.35 | 0.00692 | 0.00743 |
| +3.60 | 0.00691 | 0.00756 |
| +3.85 | 0.00689 | 0.00772 |
| +4.10 | 0.00691 | 0.00792 |
| +4.35 | 0.00697 | 0.00811 |
| +4.60 | 0.00699 | 0.00812 |
| +4.85 | 0.00699 | 0.00794 |
| +5.10 | 0.00701 | 0.00774 |
| +5.35 | 0.00702 | 0.00766 |
| +5.60 | 0.00699 | 0.00766 |
| +5.85 | 0.00694 | 0.00762 |
| +6.10 | 0.00687 | 0.00743 |
| +6.35 | 0.00676 | 0.00706 |
| +6.60 | 0.00661 | 0.00661 |
| +6.85 | 0.00643 | 0.00614 |
| +7.10 | 0.00623 | 0.00572 |
| +7.35 | 0.00602 | 0.00537 |
| +7.60 | 0.00578 | 0.00508 |
| +7.85 | 0.00551 | 0.00489 |
| +8.10 | 0.00524 | 0.00479 |
| +8.35 | 0.00502 | 0.00471 |
| +8.60 | 0.00486 | 0.0046 |
| +8.85 | 0.00475 | 0.00451 |
| +9.10 | 0.00466 | 0.0045 |
| +9.35 | 0.00459 | 0.00453 |
| +9.60 | 0.00452 | 0.00452 |
| +9.85 | 0.00444 | 0.00447 |
| +10.10 | 0.00436 | 0.00434 |
| +10.35 | 0.00431 | 0.00412 |
| +10.60 | 0.00428 | 0.00388 |
| +10.85 | 0.00425 | 0.0037 |
| +11.10 | 0.00421 | 0.00361 |
| +11.35 |  | 0.00359 |

| Element | Phase | Fitted shift (eV) | The fit's uncertainty (eV) | Difference of image energies (eV) |
| --- | --- | --- | --- | --- |
| Zn | BaZn3Au5 (S248) | +0.06 | 0.27 | none |
| Zn | BaZn2Au3 | -0.11 | 0.17 | none |
| Ba | BaZn3Au5 (S248) | -0.19 | 0.31 | none |

| Element | Phase | Reference | Up to five most prominent maxima, in eV (height in Mb) | Misfit to the reference (%) | Shift that aligns them (eV) |
| --- | --- | --- | --- | --- | --- |
| Zn | BaZn3Au5 (S248) | BaZn2Au5 | -3.9 (0.0214), +2.3 (0.0453) | 11.3 | +0.06 ± 0.27 |
| Zn | BaZn2Au5 | BaZn2Au5 | -3.9 (0.0219), +3.5 (0.0508), +13.2 (0.0314) | the reference |  |
| Zn | BaZn2Au3 | BaZn2Au5 | -4.0 (0.023), +2.1 (0.0513), +11.3 (0.0317) | 8.2 | -0.11 ± 0.17 |
| Zn | ZnAu | BaZn2Au5 | +1.6 (0.0425), +4.7 (0.0516), +6.5 (0.0453), +8.6 (0.0324) | 18.1 | shapes differ |
| Ba | BaZn3Au5 (S248) | BaZn2Au3 | -6.9 (0.00188), +5.3 (0.00702) | 11.6 | -0.19 ± 0.31 |
| Ba | BaZn2Au3 | BaZn2Au3 | -6.8 (0.00306), +4.5 (0.00814) | the reference |  |

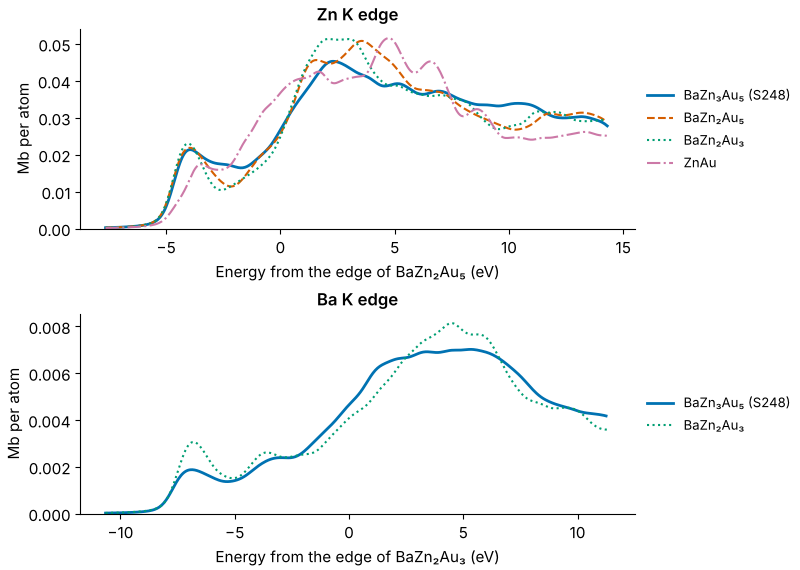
The K edges of a powder of BaZn3Au5 (S248) and of its competing phases, with a whole core hole, in r²SCAN. Lines are broadened by a Gaussian of 0.7 eV and a Lorentzian of 0.4 eV. The hole's lifetime isn't included, and would blur a heavy element's edge much more.

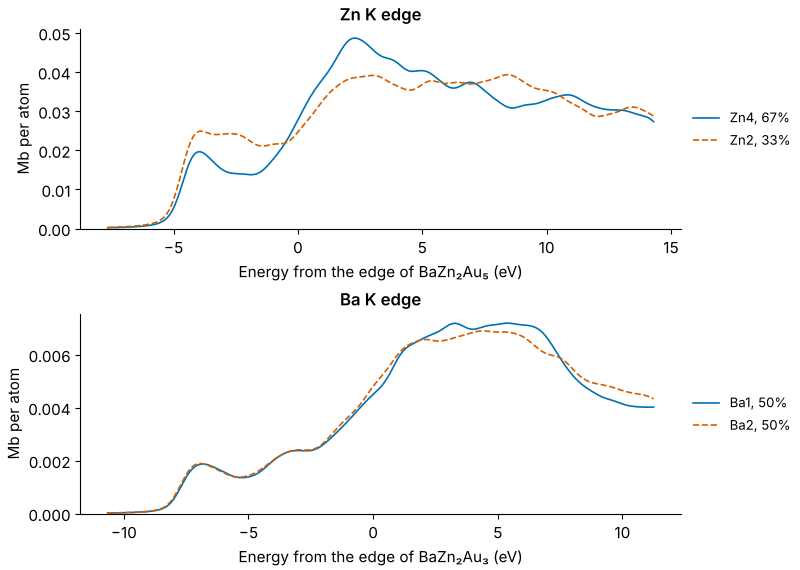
The K edges of single sites of BaZn3Au5 (S248), each with the share of the element's atoms that it stands for.

## Wall times

Each is the whole time from the start to the converged result. Like runs can differ several times over from one machine to another.

```
VASP, r²SCAN, ground state, a hole in Zn2's 1s and its K edge, BaZn3Au5 (S248), 36 atoms, 450 eV, 4×4×4 k-points, then 660 bands on 5×5×4: 33.2 min on 60 virtual CPU cores (Intel(R) Xeon(R) Processor)
VASP, r²SCAN, ground state, a hole in Zn4's 1s and its K edge, BaZn3Au5 (S248), 36 atoms, 450 eV, 4×4×4 k-points, then 660 bands on 5×5×4: 36.1 min on 60 virtual CPU cores (AMD EPYC)
VASP, r²SCAN, ground state, a hole in Ba1's 1s and its K edge, BaZn3Au5 (S248), 36 atoms, 450 eV, 4×4×4 k-points, then 660 bands on 5×5×4: 142.7 min on 60 virtual CPU cores (Intel(R) Xeon(R) Processor)
VASP, r²SCAN, ground state, a hole in Ba2's 1s and its K edge, BaZn3Au5 (S248), 36 atoms, 450 eV, 4×4×4 k-points, then 660 bands on 5×5×4: 153.8 min on 60 virtual CPU cores (Intel(R) Xeon(R) Processor)
VASP, r²SCAN, ground state, a hole in Zn1's 1s and its K edge, BaZn2Au5, 64 atoms, 450 eV, 3×3×3 k-points, then 1080 bands on 4×4×4: 47.3 min on 60 virtual CPU cores (Intel(R) Xeon(R) Processor)
VASP, r²SCAN, ground state, a hole in Zn2's 1s and its K edge, BaZn2Au5, 64 atoms, 450 eV, 3×3×3 k-points, then 1080 bands on 4×4×4: 38.5 min on 60 virtual CPU cores (AMD EPYC)
VASP, r²SCAN, ground state, a hole in Zn1's 1s and its K edge, BaZn2Au3, 36 atoms, 450 eV, 4×4×3 k-points, then 660 bands on 5×5×4: 19.9 min on 60 virtual CPU cores (AMD EPYC)
VASP, r²SCAN, ground state, a hole in Ba1's 1s and its K edge, BaZn2Au3, 36 atoms, 450 eV, 4×4×3 k-points, then 660 bands on 5×5×4: 22.9 min on 60 virtual CPU cores (Intel(R) Xeon(R) Processor)
VASP, r²SCAN, ground state, a hole in Zn1's 1s and its K edge, ZnAu, 32 atoms, 450 eV, 5×5×5 k-points, then 480 bands on 5×5×5: 20.7 min on 16 virtual CPU cores (Intel(R) Xeon(R) Processor @ 2.80GHz)
```
